# Photoelasticity: Cr2Se2O7, polymorph S1

The nominal charges in Cr2Se2O7 are Cr +3, Se +4 and O -2.

The modes are from r²SCAN+rVV10 with a Hubbard U of 3.59 eV on Cr, and the response to a field from HSE06, in our DFT code. The log of the vibrations tells of the spins and the U.

A strain changes the refractive indices. The photoelastic tensor p is the slope of the inverse of ε∞ against the strain.

The relaxed cell was strained in each of the six ways, in both senses, with the atoms held at their fractional places. The stress in GPa, positive in tension, and the forces in eV/Å are from r²SCAN+rVV10 with a Hubbard U of 3.59 eV on Cr on a mesh of 6×4×4 k-points. ε∞ is from HSE06 on a mesh of 3×2×2. Shears are engineering strains, and tensors are listed as xx, yy, zz, yz, xz and xy. Our DFT code returned:

```
strain xx +1%
stress 2.9646 0.9214 1.0108 0.1060 -0.0928 -0.1283
ε∞ 3.807752 3.882424 4.033836 0.029564 -0.072462 -0.148510
O1 0.05362 -0.00526 -0.02079
O2 -0.05362 0.00526 0.02079
O3 -0.19467 0.06217 0.10324
O4 0.12255 0.01762 -0.03391
O5 0.00421 -0.06877 0.00436
O6 0.38263 -0.03380 0.09301
O7 -0.13721 -0.02144 0.07758
O8 0.10234 0.01886 0.02499
O9 -0.10234 -0.01886 -0.02499
O10 0.13721 0.02144 -0.07758
O11 -0.38263 0.03380 -0.09301
O12 -0.00421 0.06877 -0.00436
O13 -0.12255 -0.01762 0.03391
O14 0.19467 -0.06217 -0.10324
Cr1 -0.02646 0.02187 0.01426
Cr2 0.02646 -0.02187 -0.01426
Cr3 -0.10217 -0.02431 0.02466
Cr4 0.10217 0.02431 -0.02466
Se1 -0.32144 0.07952 0.05769
Se2 0.32144 -0.07952 -0.05769
Se3 0.38263 0.09404 0.15309
Se4 -0.38263 -0.09404 -0.15309

strain xx -1%
stress -3.1633 -0.9665 -1.0844 -0.1108 0.1229 0.1341
ε∞ 3.769061 3.890309 4.055198 0.025053 -0.092052 -0.138660
O1 -0.05974 0.00409 0.02721
O2 0.05974 -0.00409 -0.02721
O3 0.20551 -0.06775 -0.11015
O4 -0.13082 -0.02011 0.04205
O5 0.00299 0.07051 -0.00913
O6 -0.42531 0.03589 -0.10715
O7 0.14713 0.02486 -0.08546
O8 -0.10298 -0.01864 -0.02457
O9 0.10298 0.01864 0.02457
O10 -0.14713 -0.02486 0.08546
O11 0.42531 -0.03589 0.10715
O12 -0.00299 -0.07051 0.00913
O13 0.13082 0.02011 -0.04205
O14 -0.20551 0.06775 0.11015
Cr1 0.02806 -0.02518 -0.01422
Cr2 -0.02806 0.02518 0.01422
Cr3 0.10520 0.02934 -0.02497
Cr4 -0.10520 -0.02934 0.02497
Se1 0.33159 -0.08689 -0.06674
Se2 -0.33159 0.08690 0.06674
Se3 -0.42585 -0.09503 -0.17015
Se4 0.42585 0.09503 0.17015

strain yy +1%
stress 0.9152 2.9413 0.9613 0.0737 0.0046 -0.1333
ε∞ 3.780542 3.908332 4.036704 0.028366 -0.090960 -0.141899
O1 -0.02981 0.03346 0.01788
O2 0.02981 -0.03346 -0.01788
O3 -0.05783 -0.00266 0.09658
O4 -0.03370 0.08609 0.03045
O5 0.05762 -0.14956 -0.03829
O6 0.01752 -0.03836 -0.02220
O7 -0.01607 -0.02519 0.00323
O8 0.16618 0.22466 0.07810
O9 -0.16618 -0.22466 -0.07810
O10 0.01607 0.02519 -0.00323
O11 -0.01752 0.03836 0.02220
O12 -0.05762 0.14956 0.03829
O13 0.03370 -0.08609 -0.03045
O14 0.05783 0.00266 -0.09658
Cr1 0.06864 -0.07368 0.02475
Cr2 -0.06864 0.07368 -0.02475
Cr3 -0.02565 0.00086 0.00065
Cr4 0.02565 -0.00086 -0.00065
Se1 -0.23069 -0.26045 -0.00966
Se2 0.23069 0.26045 0.00966
Se3 -0.02573 0.29372 0.02907
Se4 0.02573 -0.29372 -0.02907

strain yy -1%
stress -0.9734 -3.1366 -1.0263 -0.0705 -0.0153 0.1550
ε∞ 3.795669 3.865519 4.052131 0.025977 -0.073347 -0.145618
O1 0.03518 -0.04054 -0.01503
O2 -0.03518 0.04054 0.01503
O3 0.05419 0.01040 -0.10214
O4 0.03936 -0.09536 -0.02828
O5 -0.06406 0.15738 0.04394
O6 -0.01645 0.03908 0.02404
O7 0.01390 0.02557 -0.00334
O8 -0.18715 -0.24588 -0.08712
O9 0.18715 0.24588 0.08712
O10 -0.01390 -0.02557 0.00334
O11 0.01645 -0.03908 -0.02404
O12 0.06406 -0.15738 -0.04394
O13 -0.03936 0.09536 0.02828
O14 -0.05419 -0.01040 0.10214
Cr1 -0.07071 0.08015 -0.02683
Cr2 0.07071 -0.08015 0.02683
Cr3 0.02699 -0.00268 0.00125
Cr4 -0.02699 0.00268 -0.00125
Se1 0.24661 0.29241 0.01028
Se2 -0.24661 -0.29241 -0.01028
Se3 0.03074 -0.30761 -0.03477
Se4 -0.03074 0.30761 0.03477

strain zz +1%
stress 1.0187 0.9648 2.8046 -0.0332 -0.1289 -0.0272
ε∞ 3.781366 3.877895 4.072766 0.016299 -0.088827 -0.148574
O1 -0.01415 -0.07252 0.19664
O2 0.01415 0.07252 -0.19664
O3 -0.06418 0.03474 0.09755
O4 0.04338 -0.04600 0.13912
O5 0.02554 -0.04823 0.01563
O6 0.05052 -0.01802 -0.00924
O7 -0.06254 -0.01129 0.04912
O8 0.02235 0.03660 0.03480
O9 -0.02235 -0.03660 -0.03480
O10 0.06254 0.01129 -0.04912
O11 -0.05052 0.01802 0.00924
O12 -0.02554 0.04823 -0.01563
O13 -0.04338 0.04600 -0.13912
O14 0.06418 -0.03474 -0.09755
Cr1 -0.03836 0.04902 0.09947
Cr2 0.03836 -0.04902 -0.09947
Cr3 0.00824 -0.00589 0.17378
Cr4 -0.00824 0.00589 -0.17378
Se1 -0.08635 0.10067 -0.23780
Se2 0.08635 -0.10067 0.23780
Se3 0.06421 0.21725 -0.12966
Se4 -0.06421 -0.21725 0.12966

strain zz -1%
stress -1.0757 -1.0228 -2.9870 0.0435 0.1340 0.0224
ε∞ 3.795145 3.895034 4.017363 0.038559 -0.075592 -0.138326
O1 0.01758 0.08404 -0.22045
O2 -0.01758 -0.08404 0.22045
O3 0.06449 -0.03392 -0.09846
O4 -0.04622 0.05516 -0.16507
O5 -0.02667 0.04572 -0.01775
O6 -0.04838 0.01953 0.01235
O7 0.06535 0.01404 -0.04299
O8 -0.02205 -0.03593 -0.03559
O9 0.02205 0.03593 0.03559
O10 -0.06535 -0.01404 0.04299
O11 0.04838 -0.01953 -0.01235
O12 0.02667 -0.04572 0.01775
O13 0.04622 -0.05516 0.16507
O14 -0.06449 0.03392 0.09846
Cr1 0.03982 -0.05067 -0.10198
Cr2 -0.03982 0.05067 0.10198
Cr3 -0.01193 0.00140 -0.18260
Cr4 0.01193 -0.00140 0.18260
Se1 0.08672 -0.11081 0.26653
Se2 -0.08672 0.11081 -0.26653
Se3 -0.06764 -0.23230 0.15145
Se4 0.06765 0.23230 -0.15145

strain yz +2%
stress 0.1876 0.0831 -0.1483 2.2984 -0.0708 0.0953
ε∞ 3.790539 3.893673 4.024632 0.054404 -0.090043 -0.153217
O1 -0.00483 0.04320 -0.11971
O2 0.00483 -0.04320 0.11971
O3 -0.15970 0.24396 0.01870
O4 -0.00963 0.03064 -0.04552
O5 0.11980 -0.06623 -0.06032
O6 -0.06575 -0.06697 -0.09723
O7 0.05855 0.02568 -0.04232
O8 -0.02021 0.18152 0.00449
O9 0.02021 -0.18152 -0.00449
O10 -0.05855 -0.02568 0.04232
O11 0.06575 0.06697 0.09723
O12 -0.11980 0.06623 0.06032
O13 0.00963 -0.03064 0.04552
O14 0.15970 -0.24396 -0.01870
Cr1 0.10448 0.05169 -0.03861
Cr2 -0.10448 -0.05169 0.03861
Cr3 -0.03889 0.02252 0.04384
Cr4 0.03889 -0.02252 -0.04384
Se1 -0.11722 -0.02316 0.19910
Se2 0.11722 0.02316 -0.19910
Se3 -0.16484 0.03324 0.43826
Se4 0.16484 -0.03324 -0.43826

strain yz -2%
stress -0.2465 -0.2051 0.0039 -2.2954 0.0509 -0.0855
ε∞ 3.787136 3.881622 4.066918 0.000289 -0.074189 -0.134104
O1 0.01162 -0.04126 0.10172
O2 -0.01162 0.04126 -0.10172
O3 0.16596 -0.24274 -0.02382
O4 0.01218 -0.03140 0.03968
O5 -0.13250 0.07721 0.06113
O6 0.07319 0.07071 0.10446
O7 -0.06007 -0.02189 0.04336
O8 0.01850 -0.17819 -0.00277
O9 -0.01850 0.17819 0.00277
O10 0.06007 0.02189 -0.04336
O11 -0.07319 -0.07071 -0.10446
O12 0.13249 -0.07721 -0.06113
O13 -0.01218 0.03140 -0.03968
O14 -0.16596 0.24274 0.02382
Cr1 -0.10479 -0.05844 0.03825
Cr2 0.10479 0.05844 -0.03825
Cr3 0.03592 -0.01418 -0.04926
Cr4 -0.03592 0.01418 0.04926
Se1 0.12433 0.01660 -0.19483
Se2 -0.12433 -0.01660 0.19483
Se3 0.17219 -0.06356 -0.42498
Se4 -0.17219 0.06356 0.42498

strain xz +2%
stress -0.3015 -0.0115 -0.3279 -0.0665 2.4283 0.2153
ε∞ 3.796212 3.870932 4.036452 0.018086 -0.065817 -0.139188
O1 -0.04458 -0.01070 -0.01282
O2 0.04458 0.01070 0.01282
O3 0.24239 -0.15484 -0.13684
O4 -0.08916 0.02022 0.07280
O5 0.04500 0.14545 0.03461
O6 0.22026 -0.04289 0.09656
O7 0.18429 0.05196 -0.13965
O8 0.05303 -0.07251 0.07562
O9 -0.05303 0.07251 -0.07562
O10 -0.18429 -0.05196 0.13965
O11 -0.22026 0.04289 -0.09656
O12 -0.04500 -0.14545 -0.03461
O13 0.08916 -0.02022 -0.07280
O14 -0.24239 0.15484 0.13683
Cr1 0.02932 -0.00353 -0.01365
Cr2 -0.02932 0.00353 0.01365
Cr3 0.07219 0.00440 0.00801
Cr4 -0.07219 -0.00440 -0.00801
Se1 0.13527 -0.09312 -0.19344
Se2 -0.13527 0.09312 0.19344
Se3 0.34563 -0.15489 0.14920
Se4 -0.34563 0.15489 -0.14920

strain xz -2%
stress 0.1313 -0.0505 0.1977 0.0561 -2.3888 -0.2156
ε∞ 3.781745 3.902904 4.054490 0.037155 -0.098656 -0.147789
O1 0.03071 0.00974 0.01957
O2 -0.03071 -0.00974 -0.01957
O3 -0.22583 0.14446 0.12566
O4 0.07870 -0.02606 -0.05756
O5 -0.03453 -0.14068 -0.04125
O6 -0.23235 0.04841 -0.09485
O7 -0.17500 -0.04945 0.12886
O8 -0.05315 0.07490 -0.07718
O9 0.05315 -0.07490 0.07718
O10 0.17500 0.04945 -0.12886
O11 0.23235 -0.04841 0.09485
O12 0.03453 0.14068 0.04125
O13 -0.07870 0.02606 0.05756
O14 0.22583 -0.14446 -0.12566
Cr1 -0.02539 0.00422 0.01022
Cr2 0.02539 -0.00422 -0.01022
Cr3 -0.07235 -0.00049 -0.00897
Cr4 0.07235 0.00049 0.00897
Se1 -0.12216 0.08086 0.18583
Se2 0.12216 -0.08086 -0.18583
Se3 -0.36098 0.14608 -0.15267
Se4 0.36098 -0.14608 0.15267

strain xy +2%
stress -0.3076 -0.3539 -0.0822 0.0828 0.2184 2.1914
ε∞ 3.773070 3.894878 4.031825 0.014412 -0.079603 -0.119241
O1 0.03194 -0.07634 -0.02371
O2 -0.03194 0.07634 0.02371
O3 0.13983 -0.10142 -0.16114
O4 0.06126 -0.07027 0.00926
O5 -0.13564 0.12317 0.11920
O6 -0.08681 0.02478 -0.04574
O7 -0.06362 -0.06310 0.03796
O8 0.06051 0.35776 -0.03091
O9 -0.06051 -0.35776 0.03091
O10 0.06362 0.06310 -0.03796
O11 0.08681 -0.02478 0.04574
O12 0.13564 -0.12317 -0.11920
O13 -0.06126 0.07027 -0.00926
O14 -0.13983 0.10142 0.16114
Cr1 0.07935 0.05232 0.04389
Cr2 -0.07935 -0.05232 -0.04389
Cr3 -0.08375 -0.05854 0.06636
Cr4 0.08375 0.05854 -0.06636
Se1 0.16784 -0.48275 -0.12005
Se2 -0.16784 0.48275 0.12005
Se3 0.21006 -0.04566 -0.10086
Se4 -0.21006 0.04566 0.10086

strain xy -2%
stress 0.2176 0.2225 0.0178 -0.0983 -0.2135 -2.1539
ε∞ 3.804988 3.880433 4.058615 0.040234 -0.085045 -0.168269
O1 -0.02638 0.07055 0.02970
O2 0.02638 -0.07055 -0.02970
O3 -0.12510 0.10291 0.14438
O4 -0.05695 0.06268 -0.00544
O5 0.12422 -0.11021 -0.11099
O6 0.09048 -0.02075 0.05216
O7 0.06305 0.06070 -0.04398
O8 -0.07144 -0.37430 0.02341
O9 0.07144 0.37430 -0.02341
O10 -0.06305 -0.06070 0.04398
O11 -0.09048 0.02075 -0.05216
O12 -0.12422 0.11021 0.11099
O13 0.05695 -0.06268 0.00544
O14 0.12510 -0.10291 -0.14438
Cr1 -0.08028 -0.05628 -0.04309
Cr2 0.08028 0.05628 0.04309
Cr3 0.09073 0.05725 -0.06741
Cr4 -0.09073 -0.05725 0.06741
Se1 -0.14029 0.49369 0.10925
Se2 0.14028 -0.49369 -0.10925
Se3 -0.20006 0.03216 0.09188
Se4 0.20006 -0.03216 -0.09188
```

For the strain xx, ε∞ xx has the slope (3.807752 − 3.769061)/0.02 = 1.9345. The slope of the inverse is −ε∞⁻¹ (slope) ε∞⁻¹. Here and for the indices, ε∞ is the unstrained one of the permittivity's run, from a mesh of 4×3×3, whose xx, yy, zz, yz, xz and xy are 3.8055, 3.9159, 4.0680, 0.0340, -0.0749, -0.1409. With the light's pairs xx, yy, zz, yz, xz and xy as rows and the strains as columns, and averaged over the symmetry, p with the atoms held is:

```
-0.134   0.054   0.052  -0.003  -0.028   0.049
 0.028  -0.141   0.057  -0.016   0.051  -0.030
 0.062   0.049  -0.167   0.066   0.025   0.040
-0.017  -0.005   0.073  -0.084   0.027   0.039
-0.065   0.059   0.043   0.023  -0.052  -0.005
 0.030  -0.016   0.039   0.029  -0.013  -0.081
```

The strain's forces shift the atoms by the inverse of the force constants times those forces, and the Raman tensors turn the shifts into a further change of ε∞, 4π/V times their product. That adds:

```
 0.171   0.111   0.122   0.000   0.000  -0.023
 0.150   0.226   0.134   0.023  -0.029   0.033
 0.112   0.111   0.212  -0.032  -0.007  -0.034
 0.002  -0.002  -0.029   0.055  -0.002  -0.034
 0.039  -0.036  -0.017   0.000   0.029  -0.003
-0.015   0.004   0.021  -0.024   0.007   0.023
```

So the whole tensor is:

```
 0.037   0.165   0.174  -0.003  -0.028   0.026
 0.178   0.085   0.191   0.007   0.022   0.003
 0.174   0.160   0.045   0.035   0.018   0.005
-0.015  -0.007   0.044  -0.029   0.025   0.005
-0.027   0.023   0.026   0.024  -0.023  -0.008
 0.015  -0.012   0.061   0.006  -0.006  -0.057
```

The strain zz was repeated from a mesh of 5×3×3, which returned these values of ε∞ for its two senses:

```
3.800859 3.907946 4.096891 0.022685 -0.081643 -0.145838
3.814881 3.925233 4.042351 0.045748 -0.067859 -0.135277
```

Its largest entry is p₂₃ = 0.191. The tests of the frequencies move the ions' part by up to 0.0004, and an error of 4% in every Raman tensor, half of the largest change that the finer mesh made in a tensor's square, by up to 0.0089. That repeat moves its column by up to 0.0026. In quadrature, and rounded up, that is ±0.010. The cutoff and the size of the strains weren't tested.

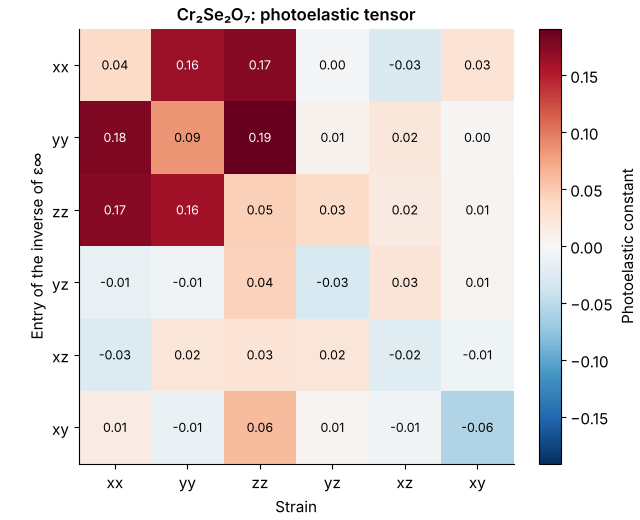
The photoelastic constants of polymorph S1 of Cr2Se2O7, with the atoms free: the change of each entry of the inverse of ε∞ for each strain.

The same stresses and forces give the elastic constants in GPa, with the atoms free:

```
131.3   42.8   63.9    2.1   -4.0  -12.1
 42.8  149.7   41.7   -6.8    9.5  -16.2
 63.9   41.7  148.5   14.4   -7.0    5.7
  2.1   -6.8   14.4   31.3  -11.0   -1.0
 -4.0    9.5   -7.0  -11.0   61.1    8.2
-12.1  -16.2    5.7   -1.0    8.2   26.8
```

Their inverse gives the strains for a pressure of 1 GPa as -0.4931, -0.4947, -0.3082, 0.0837, 0.0884, -0.4781%. Through p, ε∞ then changes by 0.02455, 0.02889 and 0.02932 along x, y and z, and over 2n that is 0.00629, 0.00730 and 0.00727 in the index for each GPa.

Sound bends light in proportion to n⁶p²/ρv³. The density ρ is 4467 kg/m³, and the speed v of a compression along each axis, taken as √(C/ρ) with that axis's own constant, is 5421, 5789 and 5765 m/s. With the light's polarisation as rows and the sound's direction as columns, the figures in 10⁻¹⁵ s³/kg are:

```
0.11  1.73  1.96
2.68  0.50  2.56
2.87  1.99  0.16
```

That leaves out the coupling to shear waves along an axis of low symmetry.

The error bars are numerical, and rounded up. They leave out the functional's own error, which is usually the larger, and all effects of temperature.

```
Our DFT code, r²SCAN+rVV10+U with spin, the stress and forces of a strained cell: 22 atoms (P-1 at rest), 6×4×4 k-points, 500 eV, 9 s (median of 12 runs) on one NVIDIA GB200 GPU
Our DFT code, HSE06 with spin, ε∞ of a strained cell: 22 atoms (P-1 at rest), 3×2×2 k-points, 500 eV, 35 s (median of 12 runs) on one NVIDIA GB200 GPU
Our DFT code, HSE06 with spin, ε∞ of a strained cell, from a finer mesh: 22 atoms (P-1 at rest), 5×3×3 k-points, 500 eV, 106 s (median of 2 runs) on one NVIDIA GB200 GPU
```
